# Surface energies, cleavage and equilibrium shape: Co12PbO19, polymorph S1

The nominal charges in Co12PbO19 are Co +3, Pb +2 and O -2.

## Set-up

The slabs are cut from polymorph S1, as DFT relaxed it. Miller indices refer to the conventional R3m cell with a = 5.601, b = 5.601 and c = 65.564 Å, α = 90.0°, β = 90.0° and γ = 120.0°, and have three indices.

A face's energy γ is what it costs to make a unit of its area, found from a slab with two faces: γ = (E_slab − N e_crystal)/2A, where the slab has N atoms and A is the area of one side. It sets which faces a crystal shows, where it cleaves, and how much small particles or thin films pay for their surface.

The many faces and cuts are ranked first in PET-OMat, an open machine-learned potential trained on PBE and PBE+U, with the D3 dispersion correction added. D3 alone treats Co as Cu. The faces tried are the lattice's densest planes and those whose planes of atoms lie furthest apart. Each is cut between every two planes of atoms, through a plane whose atoms can be shared between the two sides, and along the path that breaks the weakest bonds, which needn't be flat. Every slab has the crystal's own composition. The lowest cuts are relaxed with their middle held, first in their own symmetry and then after a random shake of 0.1 Å.

## The ranking in PET-OMat

| Face | Spacing of lattice planes (Å) | Widest empty space between planes of atoms (Å) | Faces of its kind, with their opposites |
| --- | --- | --- | --- |
| (001) | 21.86 | 1.25 | 2 |
| (101) | 4.84 | 0.29 | 6 |
| (012) | 4.80 | 0.28 | 6 |
| (104) | 4.65 | 0.57 | 6 |
| (015) | 4.55 | 0.37 | 6 |
| (107) | 4.31 | 0.67 | 6 |
| (018) | 4.17 | 0.37 | 6 |
| (1 0 10) | 3.90 | 0.46 | 6 |
| (0 1 11) | 3.76 | 0.37 | 6 |
| (1 0 13) | 3.50 | 0.32 | 6 |
| (110) | 2.80 | 1.21 | 6 |
| (100) | 1.62 | 0.50 | 6 |

(110) and (100) gave no usable slab, being too large or rejected as below.

For the cuts that were relaxed the program returned the following, with energies in J/m². Each relaxation has at most 90 steps, and a shake is kept only if it gains over 0.02 J/m² and 4%. A result is rejected if an atom moves over 3 Å, atoms come too close, the slab swells by 2.4 Å or its surface energy falls below −0.03 J/m², which may also drop a real reconstruction. Broken bonds are counted for one surface cell, whose area is given. A bond's cutoff is put in the widest gap among that pair's distances in the crystal, between 1.15 and 1.4 times the shortest, which gives 3.05 Å for Co–Co, 2.32 Å for Co–O and 3.01 Å for Pb–O.

| Face | Atoms | Area (Å²) | Like sides | Broken bonds | Largest move (Å) | As cut | Relaxed | Shaken |
| --- | --- | --- | --- | --- | --- | --- | --- | --- |
| (001) | 64 | 27.2 | no | 4 Co–O, 1 Co–Co, 3 Pb–O | 0.31 | 1.500 | 1.163 | 1.163 |
| (001) | 64 | 27.2 | no | 3 Pb–O, 3 Co–O, 1 Co–Co | 0.40 | 1.491 | 1.164 | 1.149 |
| (001) | 64 | 27.2 | no | 4 Co–O, 3 Pb–O, 1 Co–Co | 0.30 | 1.514 | 1.199 | 1.199 |
| (001) | 128 | 54.3 | no | 9 Pb–O, 6 Co–O, 2 Co–Co | 0.33 | 1.723 | 1.313 | 1.312 |
| (001) | 64 | 27.2 | no | 4 Co–O, 3 Co–Co | 0.66 | 1.948 | 1.431 | 1.431 |
| (0 1 11) | 192 | 157.8 | no | 25 Co–O, 10 Pb–O, 14 Co–Co | 1.22 | 1.849 | 1.521 | 1.521 |
| (0 1 11) | 192 | 157.8 | no | 25 Co–O, 8 Pb–O, 14 Co–Co | 1.22 | 1.857 | 1.522 | 1.522 |
| (018) | 192 | 142.2 | no | 22 Co–O, 12 Co–Co, 6 Pb–O | 0.35 | 1.754 | 1.522 | 1.522 |
| (012) | 128 | 123.7 | no | 7 Pb–O, 18 Co–O, 10 Co–Co | 0.49 | 1.716 | 1.542 | 1.542 |
| (018) | 192 | 142.2 | no | 24 Co–O, 14 Co–Co, 5 Pb–O | 1.18 | 1.941 | 1.557 | 1.557 |
| (015) | 128 | 130.5 | no | 20 Co–O, 11 Co–Co, 6 Pb–O | 0.36 | 1.812 | 1.625 | 1.625 |
| (101) | 128 | 122.7 | no | 19 Co–O, 6 Pb–O, 10 Co–Co | 0.47 | 1.904 | 1.693 | 1.692 |
| (107) | 192 | 137.8 | no | 23 Co–O, 14 Co–Co, 7 Pb–O | 0.62 | 2.008 | 1.750 | 1.750 |
| (107) | 192 | 137.8 | no | 23 Co–O, 7 Pb–O, 13 Co–Co | 0.61 | 2.020 | 1.763 | 1.763 |
| (012) | 128 | 123.7 | no | 21 Co–O, 8 Pb–O, 10 Co–Co | 0.79 | 2.057 | 1.784 | 1.784 |
| (104) | 128 | 127.6 | no | 21 Co–O, 12 Co–Co, 5 Pb–O | 0.91 | 2.036 | 1.795 | 1.795 |
| (1 0 10) | 192 | 152.3 | no | 27 Co–O, 7 Pb–O, 17 Co–Co | 0.61 | 2.144 | 1.797 | 1.797 |
| (101) | 128 | 122.7 | no | 20 Co–O, 11 Co–Co, 6 Pb–O | 0.41 | 1.952 | 1.798 | 1.798 |
| (1 0 13) | 192 | 169.8 | no | 32 Co–O, 7 Pb–O, 16 Co–Co | 1.48 | 2.135 | 1.808 | 1.808 |
| (104) | 128 | 127.6 | no | 21 Co–O, 5 Pb–O, 11 Co–Co | 0.90 | 2.049 | 1.812 | 1.812 |
| (107) | 192 | 137.8 | no | 23 Co–O, 9 Pb–O, 13 Co–Co | 0.65 | 2.105 | 1.820 | 1.820 |
| (1 0 13) | 192 | 169.8 | no | 9 Pb–O, 30 Co–O, 15 Co–Co | 0.67 | 2.148 | 1.845 | 1.845 |
| (1 0 10) | 192 | 152.3 | no | 27 Co–O, 7 Pb–O, 16 Co–Co | 0.60 | 2.170 | 1.879 | 1.879 |
| (015) | 128 | 130.5 | no | 23 Co–O, 11 Co–Co, 6 Pb–O | 1.54 | 2.180 | 1.882 | 1.852 |
| (1 0 10) | 192 | 152.3 | no | 28 Co–O, 18 Co–Co, 8 Pb–O | 0.64 | 2.176 | 1.891 | 1.891 |
| (1 0 13) | 192 | 169.8 | no | 7 Pb–O, 31 Co–O, 18 Co–Co | 0.62 | 2.188 | 1.902 | 1.902 |
| (1 0 10) | 192 | 152.3 | no | 27 Co–O, 7 Pb–O, 14 Co–Co | 0.67 | 2.199 | 1.912 | 1.912 |
| (1 0 13) | 192 | 169.8 | no | 31 Co–O, 20 Co–Co, 7 Pb–O | 0.64 | 2.233 | 1.961 | 1.961 |
| (104) | 128 | 127.6 | no | 24 Co–O, 4 Pb–O, 12 Co–Co | 0.67 | 2.275 | 1.975 | 1.975 |

A face's best cut is its lowest, though a tie within 5% goes to one with like sides, and then to the one with fewest atoms. The whole ranking took 15 minutes on a machine with 16 CPU cores.

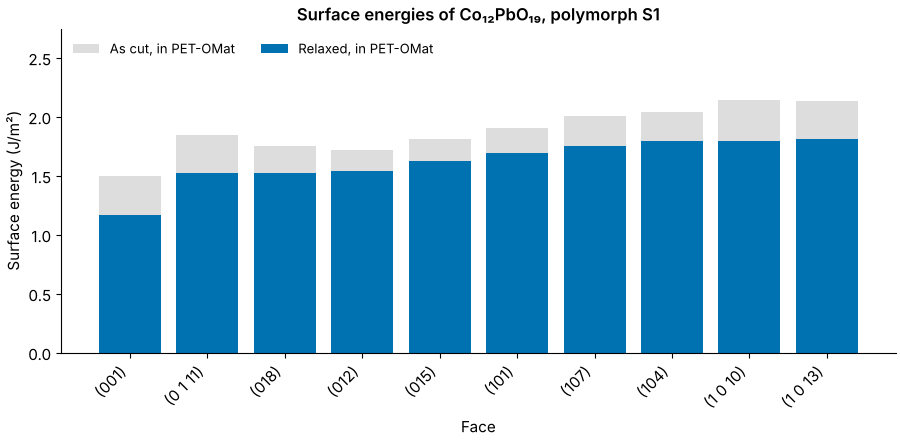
The energy of each face's best cut, before and after relaxing in PET-OMat.

## The equilibrium shape

By Wulff's construction, the shape of least surface energy for its volume has each face at a distance from the centre in proportion to its γ. A face whose plane lies outside the others' doesn't appear. Where a slab's sides differ, both get their mean energy.

| Face | γ (J/m²) | Share of the area |
| --- | --- | --- |
| (001) | 1.163 | 26% |
| (0 1 11) | 1.521 | 13% |
| (018) | 1.522 | 17% |
| (012) | 1.542 | 33% |
| (015) | 1.625 | none |
| (101) | 1.693 | none |
| (107) | 1.750 | 11% |
| (104) | 1.795 | none |
| (1 0 10) | 1.797 | none |
| (1 0 13) | 1.808 | none |

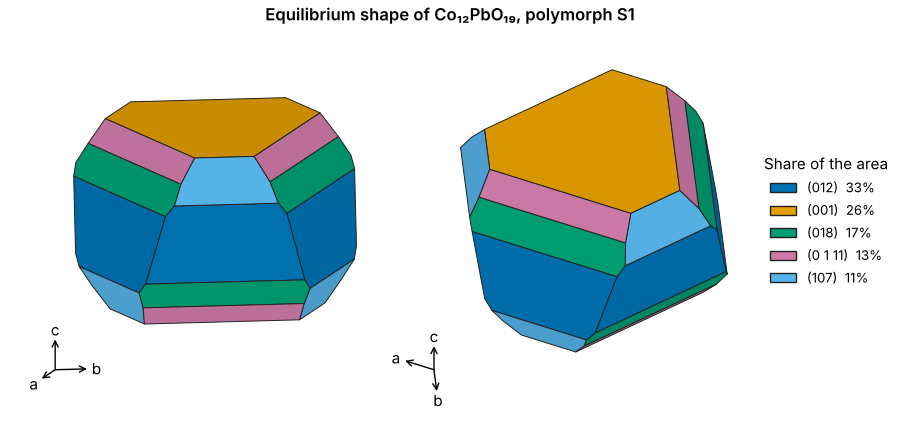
The equilibrium shape by Wulff's construction from PET-OMat's surface energies, seen from two directions. Faces that symmetry makes equal share a colour with their opposites, and the arrows are the cell's edges. It lacks (110), (100), which gave no usable slab.

The mean over the area is Σ share × γ = 1.461 J/m², and the faces' spread about it is 13% of that. With the distances in units of γ, the shape has an area of 35.25 and a volume of 17.16, so its shape factor A/V^(2/3) is 5.30, against (36π)^(1/3) = 4.84 for a sphere. The crystal has 9.28 Å³ an atom, so a particle whose volume is that of a cube of side L has a surface energy per atom of 91.16 meV/Å² × 5.30 × 9.28 Å³/L, which is 90 meV for 5 nm, 22 meV for 20 nm and 4 meV for 100 nm.

## The slabs' thickness

Low cuts are relaxed again in PET-OMat, and then with more repeats and a deeper skin of free atoms. They aren't shaken, so they can lie above the ranking's values. It returned:

| Face | Atoms | Thickness (Å) | Energy (eV) | Crystal's energy per atom (eV) | γ (J/m²) |
| --- | --- | --- | --- | --- | --- |
| (001) | 64 | 20.61 | −394.6695 | −6.228310 | 1.1626 |
| (001) | 128 | 42.46 | −793.4352 | −6.228310 | 1.1172 |
| (001) | 192 | 64.32 | −1192.2008 | −6.228310 | 1.0718 |

## Result

No slab was finished in DFT. In PET-OMat the lowest face is (001) at 1.16 J/m². Its cut breaks 4 Co–O bonds, 1 Co–Co bond and 3 Pb–O bonds in each surface cell. Making two such faces takes 2γ = 2.33 J/m², or 145 meV/Å². In PET-OMat the 10 faces run from 1.16 to 1.81 J/m².

By PET-OMat's energies the equilibrium crystal has the most area on (012) (33% of its area), (001) (26%) and (018) (17%), with a mean of 1.46 J/m².

## Limits

The faces are clean, in vacuum and at 0 K, and have the crystal's own composition. A rearrangement that one shake missed, a reconstruction in a larger cell, another termination or adsorbed molecules could lower them. The shape lacks (110) and (100), which gave no usable slab and might take a share of it. (001) has no DFT value, since its run didn't finish. PET-OMat's values have no error bar, and it has no explicit spins, though this crystal is a magnet. Spin–orbit coupling is left out, though it is strong in Pb.
